# The electronic properties of each polymorph of CaTi2V4O15

The nominal charges in CaTi2V4O15 are Ca +2, Ti +4, V +5 and O -2. A search with a learned interatomic potential found its low states, of which a few were chosen to stand for the rest. The states were relaxed in DFT (VASP 6.6.1, r²SCAN+rVV10, PAW, a cutoff of 600 eV, no spin-orbit coupling and no U), keeping their symmetry. They were picked by the potential's energies, as the lowest states of the close polymorphs and of some unlike ones, with samples of the orderings, so some low states are left out. The relaxations used a coarser k-mesh than the final energies and bands. A structure is given by its space group, its conventional cell in Å and degrees, and one atom of each site, with its Wyckoff position and fractional coordinates. Wave vectors and meshes refer to the primitive cell that was calculated, which isn't always the one printed. An atom's neighbours are those within 1.2 times the distance of its nearest, with each distance scaled by the two atoms' covalent radii, and any within the sum of those radii.

The states, with their space group (at a looser tolerance than in the listed structures), their energy in meV per atom above the lowest in DFT and in the learned potential, their volume in Å³/atom, and their r²SCAN+rVV10 gap in eV:
S12 (an ordered state), C2: 0.0, +8.3, 14.19, 2.86 (4.81 in the hybrid)
S40 (an ordered state), P1: +3.6, +12.6, 14.10, 2.76 (4.72 in the hybrid)
F3-1 (one ordering of polymorph F3), P-1: +4.0, +1.0, 11.68, 2.71 (4.73 in the hybrid)
F1-1 (one ordering of polymorph F1), C2/m: +5.3, 0.0, 12.66, 2.25 (4.18 in the hybrid)
S68 (an ordered state), P1: +7.7, +16.5, 14.15, 2.82 (4.77 in the hybrid)
F1-3 (an ordering of polymorph F1), P1: +7.8, +2.5, 12.61, 1.34 (3.16 in the hybrid)
F2-1 (one ordering of polymorph F2), C2/m: +9.5, +4.7, 12.28, 2.36 (4.29 in the hybrid)
F1-4 (an ordering of polymorph F1), Cm: +9.8, +3.6, 12.69, 2.27 (4.16 in the hybrid)
F2-3 (an ordering of polymorph F2), P1: +12.2, +7.5, 12.23, 1.44 (3.27 in the hybrid)
S35 (an ordered state), P1: +13.9, +11.6, 12.26, 2.23 (4.19 in the hybrid)
F1-11 (an ordering of polymorph F1), P1: +14.1, +9.3, 12.55, 1.62 (3.44 in the hybrid)
S30 (an ordered state), Cm: +15.4, +11.3, 12.34, 2.33 (4.18 in the hybrid)
S85 (an ordered state), P1: +18.8, +17.3, 11.76, 1.73 (3.55 in the hybrid)
S26 (an ordered state), P1: +19.2, +10.9, 12.91, 2.95 (4.99 in the hybrid)
S28 (an ordered state of polymorph S26), Cm: +19.3, +11.0, 12.93, 2.95 (4.98 in the hybrid)
S24 (an ordered state), Cm: +19.4, +10.1, 12.94, 2.75 (4.68 in the hybrid)
S23 (an ordered state of polymorph S24), Cm: +19.4, +10.1, 12.97, 2.73 (4.66 in the hybrid)
F2-9 (an ordering of polymorph F2), P1: +21.7, +15.2, 12.35, 1.45 (3.22 in the hybrid)
S72 (an ordered state), P1: +33.7, +16.8, 11.90, 1.70 (3.65 in the hybrid)
S119 (an ordered state), C2/m: +34.0, +19.6, 14.48, 2.86 (4.95 in the hybrid)
F1-SQS (a special quasirandom structure of polymorph F1), P1: +41.1, +43.6, 12.30, 1.53 (3.37 in the hybrid)
The hybrid's share of exact exchange is 1/ε∞. For F1-1, S23, S72, S85, F1-SQS, F1-4, F1-11, F1-3, F3-1, S40, F2-1, F2-3, F2-9, S68, S119, S28, S26, S24, S30 and S35 it was taken from another low structure's ε∞. Any other ordering takes its framework's.

The polymorphs in DFT, with the static energy of the lowest state calculated for each, in meV per atom above the lowest of all and then against the competing mixture:
S12: 0.0, +12.9
S40: +3.6, +16.5
F3: +4.0, +16.9
F1: +5.3, +18.2
S68: +7.7, +20.6
F2: +9.5, +22.4
S35: +13.9, +26.8
S30: +15.4, +28.3
S85: +18.8, +31.7
S26: +19.2, +32.1
S24: +19.4, +32.3
S72: +33.7, +46.6
S119: +34.0, +46.9
In static DFT CaTi2V4O15 lies 12.9 meV/atom above V2O5, CaV2O6 and TiO2, which are DFT's lowest mixture of the solids that the potential put in a mixture at any temperature. With the potential's free energies shifted by DFT, the lowest polymorph with DFT and its free energy above the products in meV per atom are S12 at +12.7 at 100 K, S12 at +13.8 at 300 K, S12 at +14.7 at 450 K, S12 at +15.6 at 600 K and S12 at +17.9 at 900 K. On that basis, at 100, 300, 450, 600 and 900 K CaTi2V4O15 is unstable, and would split into CaV2O6, TiO2 and TiV2O7.

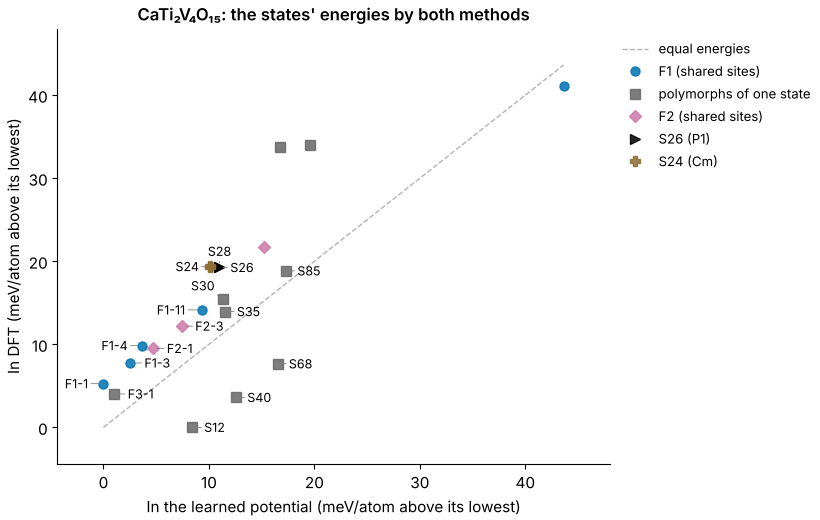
The static energies of the 21 states relaxed in r²SCAN+rVV10 against the learned potential's, by polymorph. DFT puts S12 lowest, and the potential's lowest of these, F1-1, 5.3 meV/atom above it. After a common shift the two differ by 6.6 meV/atom, as a root mean square.

## Each polymorph's properties

Each polymorph has its own properties, averaged over its own orderings and no others. An ordering's share is the potential's, for all the orderings that it stands for, times the Boltzmann factor of what DFT changes in the energy of its cell. Where one ordering's DFT energy is rough, its polymorph keeps the potential's shares, and DFT moves no weight. An error of 1 meV per atom in a large cell is several kT, so DFT's shares can fall on one ordering by chance, and the average under the potential's own shares follows in brackets. The spread is that over the orderings. The polymorphs' properties are for static structures, with no thermal expansion and no shift of the gap by vibrations.

Polymorph S12, which is taken as one ordered structure:
volume: 14.19 Å³/atom
r²SCAN+rVV10 gap: 2.857 eV
r²SCAN+rVV10 direct gap: 2.927 eV
gap in the hybrid: 4.815 eV
mean inverse hole mass: 0.33 per electron mass
mean inverse electron mass: 0.36 per electron mass
framework's ε∞: 4.35

Polymorph S40, which is taken as one ordered structure:
volume: 14.10 Å³/atom
r²SCAN+rVV10 gap: 2.758 eV
r²SCAN+rVV10 direct gap: 2.832 eV
gap in the hybrid: 4.719 eV
mean inverse hole mass: 0.24 per electron mass
mean inverse electron mass: 0.22 per electron mass

Polymorph F3, from its one ordering with a weight in DFT, F3-1:
volume: 11.68 Å³/atom
r²SCAN+rVV10 gap: 2.712 eV
r²SCAN+rVV10 direct gap: 2.745 eV
gap in the hybrid: 4.733 eV
mean inverse hole mass: 0.28 per electron mass
mean inverse electron mass: 0.22 per electron mass

Polymorph S68, which is taken as one ordered structure:
volume: 14.15 Å³/atom
r²SCAN+rVV10 gap: 2.817 eV
r²SCAN+rVV10 direct gap: 2.907 eV
gap in the hybrid: 4.774 eV
mean inverse hole mass: 0.32 per electron mass
mean inverse electron mass: 0.29 per electron mass

Polymorph F2 at 100 K: F2-1 100%. That is 1.0 effective orderings, and the weights are the potential's.
volume: 12.28 Å³/atom, spread 0.00 (12.28)
r²SCAN+rVV10 gap: 2.363 eV, spread 0.001 (2.363)
r²SCAN+rVV10 direct gap: 2.493 eV, spread 0.001 (2.493)
gap in the hybrid: 4.289 eV, spread 0.002 (4.289)
mean inverse hole mass: 0.18 per electron mass, spread 0.00 (0.18)
mean inverse electron mass: 0.28 per electron mass, spread 0.00 (0.28)

Polymorph F2 at 200 K: F2-1 100%. That is 1.0 effective orderings, and DFT moved 0.1% of the weight.
volume: 12.28 Å³/atom, spread 0.00 (12.28)
r²SCAN+rVV10 gap: 2.362 eV, spread 0.040 (2.362)
r²SCAN+rVV10 direct gap: 2.491 eV, spread 0.039 (2.492)
gap in the hybrid: 4.287 eV, spread 0.044 (4.287)
mean inverse hole mass: 0.18 per electron mass, spread 0.00 (0.18)
mean inverse electron mass: 0.28 per electron mass, spread 0.01 (0.28)

Polymorph F2 at 300 K: F2-1 98%, F2-3 1.7%. That is 1.0 effective orderings, and DFT moved 0.3% of the weight.
volume: 12.28 Å³/atom, spread 0.01 (12.28)
r²SCAN+rVV10 gap: 2.348 eV, spread 0.119 (2.351)
r²SCAN+rVV10 direct gap: 2.478 eV, spread 0.115 (2.481)
gap in the hybrid: 4.272 eV, spread 0.131 (4.275)
mean inverse hole mass: 0.18 per electron mass, spread 0.01 (0.18)
mean inverse electron mass: 0.28 per electron mass, spread 0.02 (0.28)

Polymorph F2 at 450 K: F2-1 93%, F2-3 6.7%. That is 1.1 effective orderings, and DFT moved 0.8% of the weight.
volume: 12.28 Å³/atom, spread 0.01 (12.28)
r²SCAN+rVV10 gap: 2.301 eV, spread 0.232 (2.308)
r²SCAN+rVV10 direct gap: 2.433 eV, spread 0.224 (2.440)
gap in the hybrid: 4.221 eV, spread 0.255 (4.228)
mean inverse hole mass: 0.17 per electron mass, spread 0.02 (0.17)
mean inverse electron mass: 0.29 per electron mass, spread 0.04 (0.29)

Polymorph F2 at 600 K: F2-1 87%, F2-3 13%. That is 1.3 effective orderings, and DFT moved 1.1% of the weight.
volume: 12.27 Å³/atom, spread 0.02 (12.27)
r²SCAN+rVV10 gap: 2.243 eV, spread 0.312 (2.252)
r²SCAN+rVV10 direct gap: 2.377 eV, spread 0.301 (2.385)
gap in the hybrid: 4.156 eV, spread 0.343 (4.166)
mean inverse hole mass: 0.17 per electron mass, spread 0.02 (0.17)
mean inverse electron mass: 0.30 per electron mass, spread 0.05 (0.30)

Polymorph F2 at 750 K: F2-1 81%, F2-3 19%. That is 1.4 effective orderings, and DFT moved 1.2% of the weight.
volume: 12.27 Å³/atom, spread 0.02 (12.27)
r²SCAN+rVV10 gap: 2.186 eV, spread 0.365 (2.192)
r²SCAN+rVV10 direct gap: 2.321 eV, spread 0.353 (2.327)
gap in the hybrid: 4.093 eV, spread 0.402 (4.100)
mean inverse hole mass: 0.17 per electron mass, spread 0.03 (0.17)
mean inverse electron mass: 0.31 per electron mass, spread 0.06 (0.31)

Polymorph F2 at 900 K: F2-1 75%, F2-3 24%. That is 1.6 effective orderings, and DFT moved 1.5% of the weight.
volume: 12.27 Å³/atom, spread 0.02 (12.27)
r²SCAN+rVV10 gap: 2.132 eV, spread 0.401 (2.133)
r²SCAN+rVV10 direct gap: 2.269 eV, spread 0.390 (2.267)
gap in the hybrid: 4.034 eV, spread 0.443 (4.033)
mean inverse hole mass: 0.16 per electron mass, spread 0.03 (0.16)
mean inverse electron mass: 0.32 per electron mass, spread 0.07 (0.32)

Polymorph F2 at 1050 K: F2-1 70%, F2-3 28%, F2-9 2.3%. That is 1.8 effective orderings, and DFT moved 2.9% of the weight.
volume: 12.27 Å³/atom, spread 0.03 (12.27)
r²SCAN+rVV10 gap: 2.082 eV, spread 0.426 (2.073)
r²SCAN+rVV10 direct gap: 2.218 eV, spread 0.417 (2.205)
gap in the hybrid: 3.978 eV, spread 0.471 (3.966)
mean inverse hole mass: 0.16 per electron mass, spread 0.04 (0.16)
mean inverse electron mass: 0.33 per electron mass, spread 0.07 (0.32)

Polymorph F2 at 1200 K: F2-1 64%, F2-3 31%, F2-9 4.5%. That is 1.9 effective orderings, and DFT moved 4.6% of the weight.
volume: 12.27 Å³/atom, spread 0.03 (12.27)
r²SCAN+rVV10 gap: 2.034 eV, spread 0.443 (2.015)
r²SCAN+rVV10 direct gap: 2.168 eV, spread 0.438 (2.143)
gap in the hybrid: 3.923 eV, spread 0.492 (3.900)
mean inverse hole mass: 0.16 per electron mass, spread 0.04 (0.17)
mean inverse electron mass: 0.33 per electron mass, spread 0.07 (0.33)

Polymorph F2 at 1500 K: F2-1 55%, F2-3 34%, F2-9 11%. That is 2.4 effective orderings, and DFT moved 7.6% of the weight.
volume: 12.27 Å³/atom, spread 0.04 (12.28)
r²SCAN+rVV10 gap: 1.943 eV, spread 0.460 (1.908)
r²SCAN+rVV10 direct gap: 2.070 eV, spread 0.465 (2.024)
gap in the hybrid: 3.819 eV, spread 0.515 (3.775)
mean inverse hole mass: 0.16 per electron mass, spread 0.05 (0.17)
mean inverse electron mass: 0.34 per electron mass, spread 0.07 (0.33)

Polymorph F2 at 1800 K: F2-1 46%, F2-3 34%, F2-9 21%. That is 2.7 effective orderings, and DFT moved 9.3% of the weight.
volume: 12.28 Å³/atom, spread 0.04 (12.28)
r²SCAN+rVV10 gap: 1.861 eV, spread 0.459 (1.819)
r²SCAN+rVV10 direct gap: 1.977 eV, spread 0.475 (1.921)
gap in the hybrid: 3.723 eV, spread 0.517 (3.670)
mean inverse hole mass: 0.17 per electron mass, spread 0.06 (0.18)
mean inverse electron mass: 0.34 per electron mass, spread 0.07 (0.34)

Polymorph S35, which is taken as one ordered structure:
volume: 12.26 Å³/atom
r²SCAN+rVV10 gap: 2.226 eV
r²SCAN+rVV10 direct gap: 2.231 eV
gap in the hybrid: 4.190 eV
mean inverse hole mass: 0.16 per electron mass
mean inverse electron mass: 0.16 per electron mass

Polymorph S30, which is taken as one ordered structure:
volume: 12.34 Å³/atom
r²SCAN+rVV10 gap: 2.328 eV
r²SCAN+rVV10 direct gap: 2.417 eV
gap in the hybrid: 4.178 eV
mean inverse hole mass: 0.00 per electron mass
mean inverse electron mass: 0.56 per electron mass

Polymorph S85, which is taken as one ordered structure:
volume: 11.76 Å³/atom
r²SCAN+rVV10 gap: 1.725 eV
r²SCAN+rVV10 direct gap: 2.089 eV
gap in the hybrid: 3.553 eV
mean inverse hole mass: 0.18 per electron mass
mean inverse electron mass: 0.59 per electron mass

Polymorph S26 at 100 K, from its state S28 alone, its lowest in free energy:
volume: 12.93 Å³/atom
r²SCAN+rVV10 gap: 2.951 eV
r²SCAN+rVV10 direct gap: 2.985 eV
gap in the hybrid: 4.984 eV
mean inverse hole mass: 0.19 per electron mass
mean inverse electron mass: 0.05 per electron mass

Polymorph S26 at 200 K, from its state S28 alone, its lowest in free energy:
volume: 12.93 Å³/atom
r²SCAN+rVV10 gap: 2.951 eV
r²SCAN+rVV10 direct gap: 2.985 eV
gap in the hybrid: 4.984 eV
mean inverse hole mass: 0.19 per electron mass
mean inverse electron mass: 0.05 per electron mass

Polymorph S26 at 300 K, from its state S26 alone, its lowest in free energy:
volume: 12.91 Å³/atom
r²SCAN+rVV10 gap: 2.950 eV
r²SCAN+rVV10 direct gap: 2.958 eV
gap in the hybrid: 4.987 eV
mean inverse hole mass: 0.05 per electron mass
mean inverse electron mass: 0.16 per electron mass

Polymorph S26 at 450 K, from its state S26 alone, its lowest in free energy:
volume: 12.91 Å³/atom
r²SCAN+rVV10 gap: 2.950 eV
r²SCAN+rVV10 direct gap: 2.958 eV
gap in the hybrid: 4.987 eV
mean inverse hole mass: 0.05 per electron mass
mean inverse electron mass: 0.16 per electron mass

Polymorph S26 at 600 K, from its state S26 alone, its lowest in free energy:
volume: 12.91 Å³/atom
r²SCAN+rVV10 gap: 2.950 eV
r²SCAN+rVV10 direct gap: 2.958 eV
gap in the hybrid: 4.987 eV
mean inverse hole mass: 0.05 per electron mass
mean inverse electron mass: 0.16 per electron mass

Polymorph S26 at 750 K, from its state S26 alone, its lowest in free energy:
volume: 12.91 Å³/atom
r²SCAN+rVV10 gap: 2.950 eV
r²SCAN+rVV10 direct gap: 2.958 eV
gap in the hybrid: 4.987 eV
mean inverse hole mass: 0.05 per electron mass
mean inverse electron mass: 0.16 per electron mass

Polymorph S26 at 900 K, from its state S26 alone, its lowest in free energy:
volume: 12.91 Å³/atom
r²SCAN+rVV10 gap: 2.950 eV
r²SCAN+rVV10 direct gap: 2.958 eV
gap in the hybrid: 4.987 eV
mean inverse hole mass: 0.05 per electron mass
mean inverse electron mass: 0.16 per electron mass

Polymorph S26 at 1050 K, from its state S26 alone, its lowest in free energy:
volume: 12.91 Å³/atom
r²SCAN+rVV10 gap: 2.950 eV
r²SCAN+rVV10 direct gap: 2.958 eV
gap in the hybrid: 4.987 eV
mean inverse hole mass: 0.05 per electron mass
mean inverse electron mass: 0.16 per electron mass

Polymorph S26 at 1200 K, from its state S26 alone, its lowest in free energy:
volume: 12.91 Å³/atom
r²SCAN+rVV10 gap: 2.950 eV
r²SCAN+rVV10 direct gap: 2.958 eV
gap in the hybrid: 4.987 eV
mean inverse hole mass: 0.05 per electron mass
mean inverse electron mass: 0.16 per electron mass

Polymorph S26 at 1500 K, from its state S26 alone, its lowest in free energy:
volume: 12.91 Å³/atom
r²SCAN+rVV10 gap: 2.950 eV
r²SCAN+rVV10 direct gap: 2.958 eV
gap in the hybrid: 4.987 eV
mean inverse hole mass: 0.05 per electron mass
mean inverse electron mass: 0.16 per electron mass

Polymorph S26 at 1800 K, from its state S26 alone, its lowest in free energy:
volume: 12.91 Å³/atom
r²SCAN+rVV10 gap: 2.950 eV
r²SCAN+rVV10 direct gap: 2.958 eV
gap in the hybrid: 4.987 eV
mean inverse hole mass: 0.05 per electron mass
mean inverse electron mass: 0.16 per electron mass

Polymorph S24, which is taken as one ordered structure:
volume: 12.94 Å³/atom
r²SCAN+rVV10 gap: 2.748 eV
r²SCAN+rVV10 direct gap: 2.784 eV
gap in the hybrid: 4.678 eV
mean inverse hole mass: 0.10 per electron mass
mean inverse electron mass: 0.26 per electron mass

Polymorph S72, which is taken as one ordered structure:
volume: 11.90 Å³/atom
r²SCAN+rVV10 gap: 1.697 eV
r²SCAN+rVV10 direct gap: 1.699 eV
gap in the hybrid: 3.654 eV
mean inverse hole mass: 0.17 per electron mass
mean inverse electron mass: 0.25 per electron mass

Polymorph S119, which is taken as one ordered structure:
volume: 14.48 Å³/atom
r²SCAN+rVV10 gap: 2.857 eV
r²SCAN+rVV10 direct gap: 2.890 eV
gap in the hybrid: 4.948 eV
mean inverse hole mass: 0.17 per electron mass
mean inverse electron mass: 0.30 per electron mass

The average r²SCAN+rVV10 gap of polymorph F2 at 300 K, as each ordering's share times its value:
F2-1: 0.9833 × 2.363 = 2.3239
F2-3: 0.0167 × 1.435 = 0.0239
The sum is 2.3479 over shares of 1.0000, which gives 2.348 eV.

The average r²SCAN+rVV10 gap of polymorph F2 at 900 K, as each ordering's share times its value:
F2-1: 0.7511 × 2.363 = 1.7751
F2-3: 0.2398 × 1.435 = 0.3441
F2-9: 0.0091 × 1.453 = 0.0133
The sum is 2.1326 over shares of 1.0000, which gives 2.132 eV.

The mean density of states of polymorph F3 at 300 K, per eV and atom, every 0.2 eV from -8 eV, with each ordering's valence top or Fermi level at 0:
0.00 0.00 0.00 0.00 0.00 0.00 0.00 0.00 0.00 0.00 0.00 0.00 0.00 0.15 0.31 0.23 0.38 0.77 0.75 0.90 0.80 1.08 0.93 0.90 0.93 0.97 0.86 0.81 0.83 0.80 0.75 0.90 0.87 0.74 0.71 1.04 1.15 0.95 0.56 0.30 0.11 0.00 0.00 0.00 0.00 0.00 0.00 0.00 0.00 0.00 0.00 0.00 0.00 0.15 0.92 0.70 0.37 0.50 0.96 0.96 1.04 0.73 0.49 0.27 0.24 0.54 0.74 0.58 0.47 0.45 0.39

The mean density of states of polymorph F3 at 900 K, per eV and atom, every 0.2 eV from -8 eV, with each ordering's valence top or Fermi level at 0:
0.00 0.00 0.00 0.00 0.00 0.00 0.00 0.00 0.00 0.00 0.00 0.00 0.00 0.15 0.31 0.23 0.38 0.77 0.75 0.90 0.80 1.08 0.93 0.90 0.93 0.97 0.86 0.81 0.83 0.80 0.75 0.90 0.87 0.74 0.71 1.04 1.15 0.95 0.56 0.30 0.11 0.00 0.00 0.00 0.00 0.00 0.00 0.00 0.00 0.00 0.00 0.00 0.00 0.15 0.92 0.70 0.37 0.50 0.96 0.96 1.04 0.73 0.49 0.27 0.24 0.54 0.74 0.58 0.47 0.45 0.39

The mean density of states of polymorph F2 at 300 K, per eV and atom, every 0.2 eV from -8 eV, with each ordering's valence top or Fermi level at 0:
0.00 0.00 0.00 0.00 0.00 0.00 0.00 0.00 0.00 0.00 0.00 0.00 0.02 0.15 0.24 0.28 0.59 0.88 0.69 0.63 0.84 0.94 0.81 0.75 0.79 0.78 0.84 0.92 1.02 0.92 0.84 0.82 0.80 0.77 0.82 0.83 0.87 0.89 0.82 0.62 0.27 0.01 0.00 0.00 0.00 0.00 0.00 0.00 0.00 0.00 0.00 0.01 0.08 0.24 0.56 0.45 0.44 0.78 0.81 0.73 0.60 0.64 0.87 0.69 0.53 0.33 0.55 0.56 0.56 0.50

The mean density of states of polymorph F2 at 900 K, per eV and atom, every 0.2 eV from -8 eV, with each ordering's valence top or Fermi level at 0:
0.00 0.00 0.00 0.00 0.00 0.00 0.00 0.00 0.00 0.00 0.00 0.01 0.05 0.17 0.30 0.34 0.59 0.83 0.69 0.66 0.84 0.93 0.80 0.76 0.80 0.80 0.85 0.92 1.01 0.91 0.82 0.81 0.81 0.77 0.82 0.85 0.86 0.86 0.77 0.57 0.23 0.01 0.00 0.00 0.00 0.00 0.00 0.01 0.01 0.01 0.00 0.03 0.10 0.27 0.58 0.47 0.50 0.76 0.80 0.70 0.60 0.66 0.82 0.63 0.52 0.38 0.53 0.54 0.55 0.49

